# Inelastic neutron scattering: Mg3Ga2B4O12, polymorph F1

The nominal charges in Mg3Ga2B4O12 are Mg +2, Ga +3, B +3 and O -2.

The phonons here are calculated in the learned interatomic potential that was used for the structure search.

A neutron that creates a phonon loses that phonon's energy, so the scattering at each momentum transfer Q maps the spectrum. For one mode of angular frequency ω and eigenvector e, the strength is |Σ b·exp(−Q·U·Q/2)·(Q·e)/√m|²·(n + 1)·ħ/(2ω). Σ runs over the primitive cell's N atoms, b is the natural element's coherent scattering length in pymatgen's table, U the atom's mean square displacement, m its mass and n the mode's occupation. The dynamical matrix is taken at Q with the atoms' positions in its phases, so e already holds the phase factor through which the atoms interfere. S(Q, E) is the sum of the strengths in an energy bin, averaged over the directions of Q, and divided by N and by the bin's width. Modes under 0.1 THz are left out.

Polymorph F1's values are those of ordering F1-1 (C2/m, 21 atoms) alone. It stands for 100% of the weight at 300 K, which is its own and that of any other orderings that weren't calculated and are assigned to it. It is periodic, so disorder among the sites isn't included.

## Polymorph F1

The phonons are the learned potential's, from a supercell of 3318 atoms. In each of 40 shells of Q, 0.25 1/Å thick, 100 vectors were drawn at random. The table gives S(Q, E) in thousandths of fm² per meV and atom, averaged over ranges of Q in 1/Å. Empty rows are skipped. Below the optical modes the scattering comes from few of the vectors, and is the least sure. Warming fills the low modes, but its thermal factor also weakens every one-phonon line, so the warm spectrum can lie under the cold one at high energies.

| Energy (meV) | 20 K, Q 0 to 2 | 20 K, Q 2 to 4 | 20 K, Q 4 to 6 | 20 K, Q 6 to 8 | 20 K, Q 8 to 10 | 300 K, Q 2 to 10 |
| --- | --- | --- | --- | --- | --- | --- |
| 0.0 to 2.6 | 0.1 | 2.4 | 7.0 | 31.8 | 19.8 | 114.5 |
| 2.6 to 5.2 | 0.3 | 5.9 | 18.6 | 28.6 | 68.1 | 154.2 |
| 5.2 to 7.8 | 0.2 | 7.3 | 13.3 | 30.0 | 29.8 | 68.9 |
| 7.8 to 10.3 | 0.6 | 9.0 | 18.2 | 43.5 | 42.1 | 74.3 |
| 10.3 to 12.9 | 0.9 | 8.8 | 27.2 | 54.5 | 68.4 | 81.3 |
| 12.9 to 15.5 | 1.9 | 12.8 | 44.2 | 79.2 | 98.7 | 102.3 |
| 15.5 to 18.1 | 2.0 | 15.4 | 47.8 | 91.0 | 119.1 | 107.5 |
| 18.1 to 20.7 | 2.5 | 18.2 | 47.9 | 98.2 | 126.2 | 104.0 |
| 20.7 to 23.3 | 3.1 | 19.5 | 46.4 | 83.6 | 126.0 | 88.1 |
| 23.3 to 25.9 | 2.4 | 15.6 | 43.7 | 73.7 | 108.7 | 73.1 |
| 25.9 to 28.4 | 2.1 | 14.5 | 39.2 | 71.0 | 108.8 | 69.8 |
| 28.4 to 31.0 | 1.5 | 14.8 | 38.2 | 71.8 | 101.9 | 66.2 |
| 31.0 to 33.6 | 1.7 | 12.1 | 31.7 | 56.9 | 89.6 | 53.1 |
| 33.6 to 36.2 | 1.5 | 10.5 | 30.3 | 49.8 | 81.1 | 45.9 |
| 36.2 to 38.8 | 1.5 | 9.7 | 29.8 | 50.6 | 78.2 | 43.9 |
| 38.8 to 41.4 | 1.5 | 7.8 | 24.0 | 36.1 | 60.6 | 32.7 |
| 41.4 to 44.0 | 1.0 | 6.1 | 17.0 | 31.1 | 41.7 | 23.9 |
| 44.0 to 46.5 | 1.8 | 9.6 | 27.5 | 45.9 | 72.6 | 37.9 |
| 46.5 to 49.1 | 1.4 | 8.2 | 22.4 | 38.3 | 60.3 | 30.8 |
| 49.1 to 51.7 | 1.2 | 6.4 | 16.7 | 29.1 | 46.5 | 23.3 |
| 51.7 to 54.3 | 0.9 | 4.4 | 12.6 | 18.6 | 30.9 | 15.4 |
| 54.3 to 56.9 | 0.8 | 6.0 | 18.4 | 26.5 | 46.8 | 22.8 |
| 56.9 to 59.5 | 0.2 | 1.5 | 3.9 | 6.4 | 8.2 | 4.7 |
| 59.5 to 62.1 | 0.5 | 2.2 | 6.2 | 10.3 | 16.8 | 8.2 |
| 62.1 to 64.7 | 1.7 | 7.3 | 24.4 | 40.1 | 66.4 | 31.8 |
| 64.7 to 67.2 | 1.3 | 5.8 | 20.2 | 29.3 | 50.2 | 24.0 |
| 67.2 to 69.8 | 0.8 | 3.7 | 11.9 | 19.1 | 28.6 | 14.2 |
| 69.8 to 72.4 | 0.6 | 2.7 | 12.0 | 17.2 | 31.5 | 14.0 |
| 72.4 to 75.0 | 0.1 | 1.0 | 3.3 | 5.2 | 7.6 | 3.8 |
| 75.0 to 77.6 | 0.0 | 0.1 | 0.1 | 0.3 | 0.4 | 0.2 |
| 77.6 to 80.2 | 0.0 | 0.6 | 2.8 | 3.7 | 6.2 | 2.9 |
| 80.2 to 82.8 | 0.4 | 3.0 | 14.4 | 20.6 | 35.5 | 15.9 |
| 82.8 to 85.3 | 0.2 | 2.1 | 7.1 | 13.7 | 16.7 | 8.4 |
| 85.3 to 87.9 | 0.7 | 4.3 | 14.4 | 22.1 | 38.7 | 16.7 |
| 87.9 to 90.5 | 0.2 | 2.6 | 8.1 | 14.3 | 21.1 | 9.6 |
| 90.5 to 93.1 | 0.9 | 4.9 | 15.1 | 26.7 | 39.1 | 17.6 |
| 93.1 to 95.7 | 0.5 | 3.9 | 12.0 | 19.1 | 30.2 | 13.2 |
| 95.7 to 98.3 | 0.1 | 2.0 | 6.6 | 8.2 | 16.2 | 6.7 |
| 98.3 to 100.9 | 0.1 | 0.9 | 2.6 | 5.0 | 5.9 | 3.0 |
| 106.0 to 108.6 | 0.1 | 0.6 | 1.7 | 2.8 | 4.8 | 2.0 |
| 108.6 to 111.2 | 0.9 | 2.1 | 9.1 | 15.9 | 25.6 | 10.9 |
| 111.2 to 113.8 | 0.2 | 0.6 | 1.9 | 4.1 | 4.8 | 2.4 |
| 119.0 to 121.5 | 0.1 | 0.5 | 1.5 | 3.1 | 4.4 | 2.0 |
| 121.5 to 124.1 | 0.3 | 1.4 | 3.7 | 7.9 | 10.0 | 4.8 |
| 124.1 to 126.7 | 0.5 | 1.5 | 5.1 | 10.1 | 13.8 | 6.3 |
| 126.7 to 129.3 | 0.0 | 0.1 | 0.1 | 0.5 | 0.5 | 0.2 |
| 144.8 to 147.4 | 0.2 | 1.1 | 1.6 | 4.5 | 6.8 | 2.9 |
| 147.4 to 150.0 | 0.2 | 2.5 | 3.1 | 8.5 | 10.8 | 5.2 |
| 150.0 to 152.6 | 0.2 | 2.6 | 3.2 | 8.6 | 11.9 | 5.5 |
| 152.6 to 155.2 | 0.1 | 1.7 | 2.0 | 5.7 | 8.0 | 3.7 |
| 155.2 to 157.7 | 0.0 | 0.4 | 0.6 | 1.4 | 1.9 | 0.9 |
| 157.7 to 160.3 | 0.1 | 1.3 | 1.4 | 4.5 | 6.3 | 2.8 |
| 160.3 to 162.9 | 0.1 | 0.5 | 0.7 | 2.1 | 2.7 | 1.3 |
| 162.9 to 165.5 | 0.0 | 0.6 | 0.8 | 1.6 | 2.1 | 1.1 |
| 165.5 to 168.1 | 0.1 | 2.3 | 2.7 | 6.5 | 9.7 | 4.5 |
| 168.1 to 170.7 | 0.0 | 1.7 | 1.9 | 5.3 | 6.1 | 3.2 |
| 170.7 to 173.3 | 0.0 | 1.0 | 1.0 | 3.7 | 4.3 | 2.1 |
| 173.3 to 175.9 | 0.1 | 1.1 | 1.3 | 3.9 | 5.5 | 2.5 |
| 175.9 to 178.4 | 0.2 | 1.8 | 2.3 | 6.1 | 9.7 | 4.3 |
| 178.4 to 181.0 | 0.1 | 1.3 | 1.7 | 3.7 | 5.5 | 2.6 |
| 181.0 to 183.6 | 0.1 | 0.8 | 1.1 | 3.0 | 3.7 | 1.8 |
| 183.6 to 186.2 | 0.0 | 0.5 | 0.5 | 1.7 | 2.1 | 1.0 |
| 186.2 to 188.8 | 0.0 | 0.2 | 0.2 | 0.9 | 1.3 | 0.6 |
| 188.8 to 191.4 | 0.0 | 0.2 | 0.2 | 0.5 | 0.8 | 0.4 |
| 191.4 to 194.0 | 0.0 | 0.1 | 0.1 | 0.3 | 0.7 | 0.2 |
| 194.0 to 196.5 | 0.0 | 0.0 | 0.0 | 0.0 | 0.0 | 0.0 |

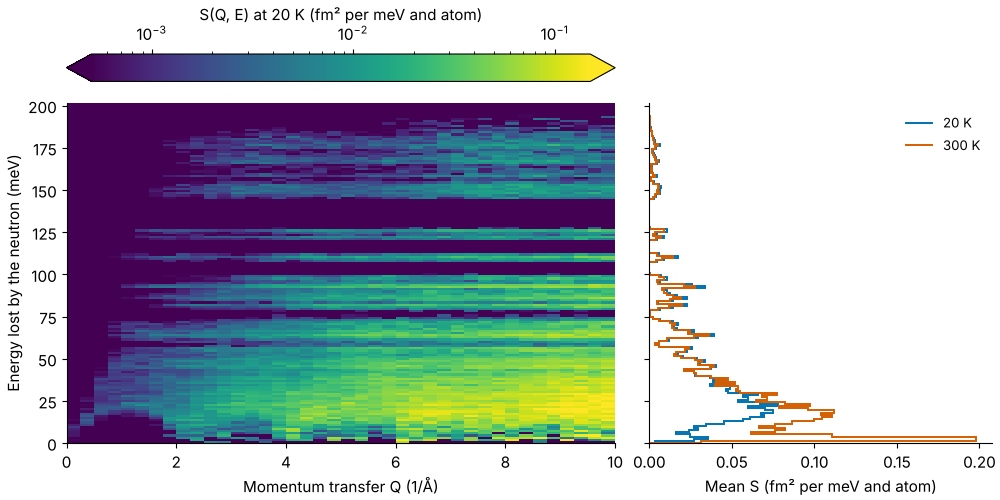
The coherent one-phonon scattering by a powder of F1 at 20 K (left, on a logarithmic scale), and its mean over Q from 2 to 10 1/Å at two temperatures (right). The speckle comes from sampling 100 vectors in each shell of Q.

These are the peaks of the mean spectrum at 20 K. A peak is a bin, 1.29 meV wide, that stands over three combined standard errors above the dip between it and any higher one. The search starts after the first bin that lies wholly above 0.1 THz, and at most the ten highest are listed.

| Energy (meV) | THz | S (fm² per meV and atom) | Standard error of S over ten batches of directions |
| --- | --- | --- | --- |
| 18.7 | 4.53 | 0.0751 | ±0.0024 |
| 22.6 | 5.47 | 0.0781 | ±0.0033 |
| 29.1 | 7.03 | 0.0660 | ±0.0024 |
| 35.6 | 8.60 | 0.0488 | ±0.0013 |
| 38.1 | 9.22 | 0.0457 | ±0.0009 |
| 45.9 | 11.10 | 0.0406 | ±0.0007 |
| 56.2 | 13.60 | 0.0259 | ±0.0009 |
| 64.0 | 15.48 | 0.0394 | ±0.0012 |
| 86.0 | 20.79 | 0.0231 | ±0.0006 |
| 92.5 | 22.35 | 0.0337 | ±0.0006 |

## Limits

The bars cover the sampling alone. Incoherent scattering, absorption, scattering by several phonons and the modes' widths are left out, as is which Q and E an instrument can reach. No separate long-range electric term is added to the phonons, so the splitting of longitudinal from transverse optical modes is missing at Γ and rough near it. Neutrons are strongly absorbed by natural B, and that absorption is left out.
